# Fermi surface and conduction: Sc2Ti3Si3H30, polymorph S52

The bands are VASP's, in r²SCAN, with a Hubbard U where the polymorph has one.

The nominal charges in Sc2Ti3Si3H30 are Sc +3, Ti +4, Si +4 and H -1.

## Fermi surface and conduction of Sc2Ti3Si3H30 (S52)

The values are those of state S52, which stands for the polymorph.

The cell, in Å, is the one relaxed in r²SCAN+rVV10, with 38 atoms. Tensors are in its Cartesian frame.

```
    3.1486     0.0001     0.0017
    0.0037     5.6918    -0.0086
    1.1283     2.6969    24.9612
```

The density was found in r²SCAN without spin polarisation or U, in VASP, with plane waves to 500 eV on a 10×6×2 mesh. The levels were then calculated on a 22×12×4 mesh, at 532 distinct points, and BoltzTraP2's Fourier series carried them to a 165×99×21 one. All that took 4783 s on 16 CPUs (AMD EPYC). These are the levels of the 6 bands that come nearest to the Fermi level, in eV from VASP's value of it, at the 120 points where one is nearest.

| k | Band 47 | Band 48 | Band 49 | Band 50 | Band 51 | Band 52 |
| --- | --- | --- | --- | --- | --- | --- |
| (0.091, −0.083, 0.25) | −0.323 | 0.000 | 0.044 | 0.234 | 0.456 | 0.595 |
| (−0.091, 0.083, 0) | −0.323 | −0.001 | 0.044 | 0.234 | 0.456 | 0.595 |
| (−0.091, 0.083, 0.25) | −0.323 | −0.001 | 0.044 | 0.234 | 0.456 | 0.595 |
| (−0.091, 0.083, 0.5) | −0.323 | −0.001 | 0.044 | 0.234 | 0.456 | 0.595 |
| (0.091, 0.083, 0) | −0.319 | −0.002 | 0.045 | 0.235 | 0.455 | 0.600 |
| (0.091, 0.083, 0.25) | −0.319 | −0.002 | 0.045 | 0.235 | 0.455 | 0.600 |
| (−0.091, −0.083, 0.25) | −0.319 | −0.002 | 0.045 | 0.235 | 0.455 | 0.600 |
| (0.091, 0.083, 0.5) | −0.319 | −0.002 | 0.045 | 0.235 | 0.455 | 0.600 |
| (0.045, 0.333, 0) | −0.704 | −0.442 | 0.004 | 0.355 | 0.599 | 0.797 |
| (−0.045, 0.333, 0) | −0.705 | −0.442 | 0.004 | 0.355 | 0.600 | 0.797 |
| (0.045, 0.333, 0.25) | −0.704 | −0.441 | 0.004 | 0.355 | 0.599 | 0.797 |
| (−0.045, 0.333, 0.25) | −0.705 | −0.442 | 0.004 | 0.355 | 0.600 | 0.797 |
| (0.045, −0.333, 0.25) | −0.705 | −0.442 | 0.004 | 0.355 | 0.600 | 0.797 |
| (−0.045, −0.333, 0.25) | −0.704 | −0.442 | 0.004 | 0.355 | 0.599 | 0.797 |
| (0.045, 0.333, 0.5) | −0.704 | −0.441 | 0.004 | 0.355 | 0.599 | 0.797 |
| (−0.045, 0.333, 0.5) | −0.705 | −0.442 | 0.004 | 0.355 | 0.600 | 0.797 |
| (0.091, 0.167, 0) | −0.389 | −0.214 | −0.029 | 0.254 | 0.493 | 0.680 |
| (−0.091, 0.167, 0) | −0.394 | −0.214 | −0.029 | 0.254 | 0.493 | 0.682 |
| (0.091, 0.167, 0.25) | −0.389 | −0.214 | −0.029 | 0.254 | 0.493 | 0.680 |
| (−0.091, 0.167, 0.25) | −0.394 | −0.214 | −0.029 | 0.255 | 0.493 | 0.682 |
| (0.091, −0.167, 0.25) | −0.394 | −0.214 | −0.029 | 0.255 | 0.493 | 0.682 |
| (−0.091, −0.167, 0.25) | −0.389 | −0.214 | −0.029 | 0.254 | 0.493 | 0.680 |
| (0.091, 0.167, 0.5) | −0.389 | −0.214 | −0.029 | 0.254 | 0.493 | 0.680 |
| (−0.091, 0.167, 0.5) | −0.394 | −0.214 | −0.029 | 0.255 | 0.493 | 0.682 |
| (0.5, 0.5, 0) | −2.491 | −2.151 | −1.784 | −0.782 | −0.031 | 0.564 |
| (0.5, 0.5, 0.25) | −2.491 | −2.151 | −1.784 | −0.782 | −0.031 | 0.564 |
| (0.5, 0.5, 0.5) | −2.491 | −2.151 | −1.784 | −0.782 | −0.031 | 0.564 |
| (0.273, 0.5, 0) | −1.718 | −1.405 | −1.078 | −0.497 | −0.039 | 0.610 |
| (0.273, 0.5, 0.25) | −1.718 | −1.405 | −1.078 | −0.497 | −0.039 | 0.610 |
| (−0.273, 0.5, 0.25) | −1.718 | −1.405 | −1.078 | −0.497 | −0.039 | 0.610 |
| (0.273, 0.5, 0.5) | −1.718 | −1.405 | −1.078 | −0.497 | −0.039 | 0.610 |
| (0.045, 0.417, 0) | −0.936 | −0.539 | −0.040 | 0.410 | 0.624 | 0.710 |
| (−0.045, 0.417, 0) | −0.936 | −0.539 | −0.040 | 0.409 | 0.628 | 0.707 |
| (0.045, 0.417, 0.25) | −0.936 | −0.539 | −0.040 | 0.409 | 0.624 | 0.710 |
| (−0.045, 0.417, 0.25) | −0.936 | −0.539 | −0.040 | 0.409 | 0.628 | 0.707 |
| (0.045, −0.417, 0.25) | −0.936 | −0.539 | −0.040 | 0.409 | 0.628 | 0.707 |
| (−0.045, −0.417, 0.25) | −0.936 | −0.539 | −0.040 | 0.409 | 0.624 | 0.710 |
| (0.045, 0.417, 0.5) | −0.936 | −0.539 | −0.040 | 0.409 | 0.624 | 0.710 |
| (−0.045, 0.417, 0.5) | −0.936 | −0.539 | −0.040 | 0.409 | 0.628 | 0.707 |
| (0, 0.167, 0) | −0.194 | −0.042 | 0.234 | 0.325 | 0.520 | 0.721 |
| (0, 0.167, 0.25) | −0.194 | −0.042 | 0.234 | 0.325 | 0.520 | 0.721 |
| (0, −0.167, 0.25) | −0.194 | −0.042 | 0.234 | 0.325 | 0.520 | 0.721 |
| (0, 0.167, 0.5) | −0.194 | −0.042 | 0.234 | 0.325 | 0.520 | 0.721 |
| (−0.273, 0.417, 0) | −1.737 | −1.394 | −1.099 | −0.463 | −0.046 | 0.500 |
| (−0.273, 0.417, 0.25) | −1.737 | −1.394 | −1.099 | −0.463 | −0.046 | 0.500 |
| (0.273, −0.417, 0.25) | −1.737 | −1.394 | −1.099 | −0.463 | −0.046 | 0.500 |
| (−0.273, 0.417, 0.5) | −1.737 | −1.394 | −1.099 | −0.463 | −0.046 | 0.500 |
| (0, 0, 0) | −0.048 | 0.193 | 0.312 | 0.433 | 0.483 | 0.638 |
| (0, 0, 0.25) | −0.048 | 0.193 | 0.312 | 0.433 | 0.483 | 0.638 |
| (0, 0, 0.5) | −0.048 | 0.193 | 0.312 | 0.433 | 0.483 | 0.638 |
| (0.273, 0.417, 0) | −1.735 | −1.393 | −1.098 | −0.461 | −0.049 | 0.491 |
| (0, 0.5, 0) | −1.036 | −0.546 | 0.049 | 0.470 | 0.596 | 0.635 |
| (0.273, 0.417, 0.25) | −1.735 | −1.393 | −1.098 | −0.461 | −0.049 | 0.491 |
| (0, 0.5, 0.25) | −1.036 | −0.546 | 0.049 | 0.470 | 0.596 | 0.635 |
| (−0.273, −0.417, 0.25) | −1.735 | −1.393 | −1.098 | −0.461 | −0.049 | 0.491 |
| (0.273, 0.417, 0.5) | −1.735 | −1.393 | −1.098 | −0.461 | −0.049 | 0.491 |
| (0, 0.5, 0.5) | −1.036 | −0.546 | 0.049 | 0.470 | 0.596 | 0.635 |
| (0.273, 0.083, 0) | −1.919 | −1.339 | −1.122 | −0.352 | −0.052 | 0.401 |
| (0.273, 0.083, 0.25) | −1.919 | −1.339 | −1.122 | −0.352 | −0.052 | 0.401 |
| (−0.273, −0.083, 0.25) | −1.919 | −1.339 | −1.122 | −0.352 | −0.052 | 0.401 |
| (0.273, 0.083, 0.5) | −1.919 | −1.339 | −1.122 | −0.352 | −0.052 | 0.401 |
| (−0.273, 0.083, 0) | −1.920 | −1.339 | −1.122 | −0.352 | −0.053 | 0.399 |
| (0.273, 0, 0.25) | −1.935 | −1.348 | −1.109 | −0.356 | −0.053 | 0.431 |
| (−0.273, 0, 0.25) | −1.935 | −1.348 | −1.109 | −0.356 | −0.053 | 0.431 |
| (−0.273, 0.083, 0.25) | −1.920 | −1.339 | −1.122 | −0.352 | −0.053 | 0.399 |
| (0.273, −0.083, 0.25) | −1.920 | −1.339 | −1.122 | −0.352 | −0.053 | 0.399 |
| (0.273, 0, 0.5) | −1.935 | −1.348 | −1.109 | −0.356 | −0.053 | 0.431 |
| (−0.273, 0.083, 0.5) | −1.920 | −1.339 | −1.122 | −0.352 | −0.053 | 0.399 |
| (0.273, 0, 0) | −1.935 | −1.348 | −1.109 | −0.356 | −0.054 | 0.431 |
| (0.091, 0, 0) | −0.296 | 0.055 | 0.118 | 0.221 | 0.438 | 0.544 |
| (0.045, 0.5, 0) | −1.037 | −0.574 | −0.055 | 0.451 | 0.616 | 0.670 |
| (0.091, 0, 0.25) | −0.296 | 0.055 | 0.118 | 0.221 | 0.438 | 0.544 |
| (−0.091, 0, 0.25) | −0.296 | 0.055 | 0.118 | 0.221 | 0.438 | 0.544 |
| (0.045, 0.5, 0.25) | −1.037 | −0.574 | −0.055 | 0.451 | 0.616 | 0.670 |
| (−0.045, 0.5, 0.25) | −1.037 | −0.574 | −0.055 | 0.451 | 0.616 | 0.670 |
| (0.091, 0, 0.5) | −0.296 | 0.055 | 0.118 | 0.221 | 0.438 | 0.544 |
| (0.045, 0.5, 0.5) | −1.037 | −0.574 | −0.055 | 0.451 | 0.616 | 0.670 |
| (0.273, 0.167, 0) | −1.882 | −1.319 | −1.156 | −0.339 | −0.056 | 0.337 |
| (0.273, 0.167, 0.25) | −1.882 | −1.319 | −1.156 | −0.339 | −0.056 | 0.337 |
| (−0.273, −0.167, 0.25) | −1.882 | −1.319 | −1.156 | −0.339 | −0.056 | 0.337 |
| (0.273, 0.167, 0.5) | −1.882 | −1.319 | −1.156 | −0.339 | −0.056 | 0.337 |
| (0.455, 0.5, 0) | −2.449 | −2.166 | −1.771 | −0.736 | −0.057 | 0.523 |
| (0.455, 0.5, 0.25) | −2.449 | −2.166 | −1.771 | −0.736 | −0.057 | 0.523 |
| (−0.455, 0.5, 0.25) | −2.449 | −2.166 | −1.771 | −0.735 | −0.057 | 0.523 |
| (0.455, 0.5, 0.5) | −2.449 | −2.166 | −1.771 | −0.736 | −0.057 | 0.523 |
| (−0.273, 0.167, 0) | −1.884 | −1.321 | −1.155 | −0.341 | −0.058 | 0.339 |
| (−0.273, 0.167, 0.25) | −1.884 | −1.321 | −1.155 | −0.341 | −0.058 | 0.339 |
| (0.273, −0.167, 0.25) | −1.884 | −1.321 | −1.155 | −0.341 | −0.058 | 0.339 |
| (−0.273, 0.167, 0.5) | −1.884 | −1.321 | −1.154 | −0.341 | −0.058 | 0.339 |
| (0.182, 0, 0) | −1.313 | −0.605 | −0.417 | −0.061 | 0.341 | 0.497 |
| (0.182, 0, 0.25) | −1.313 | −0.605 | −0.417 | −0.061 | 0.341 | 0.497 |
| (−0.182, 0, 0.25) | −1.313 | −0.605 | −0.417 | −0.061 | 0.341 | 0.497 |
| (0.182, 0, 0.5) | −1.313 | −0.605 | −0.417 | −0.061 | 0.341 | 0.497 |
| (0.182, 0.083, 0) | −1.309 | −0.620 | −0.439 | −0.063 | 0.339 | 0.456 |
| (0.182, 0.083, 0.25) | −1.309 | −0.620 | −0.439 | −0.063 | 0.339 | 0.456 |
| (−0.182, −0.083, 0.25) | −1.309 | −0.620 | −0.439 | −0.063 | 0.339 | 0.456 |
| (0.182, 0.083, 0.5) | −1.309 | −0.620 | −0.439 | −0.063 | 0.339 | 0.456 |
| (−0.182, 0.083, 0) | −1.311 | −0.620 | −0.440 | −0.064 | 0.342 | 0.456 |
| (0, 0.417, 0) | −0.932 | −0.509 | 0.064 | 0.406 | 0.625 | 0.684 |
| (−0.182, 0.083, 0.25) | −1.311 | −0.620 | −0.440 | −0.064 | 0.342 | 0.456 |
| (0, 0.417, 0.25) | −0.932 | −0.509 | 0.064 | 0.406 | 0.625 | 0.684 |
| (0, −0.417, 0.25) | −0.932 | −0.509 | 0.064 | 0.406 | 0.625 | 0.684 |
| (0.182, −0.083, 0.25) | −1.311 | −0.620 | −0.440 | −0.064 | 0.342 | 0.456 |
| (−0.182, 0.083, 0.5) | −1.311 | −0.620 | −0.440 | −0.064 | 0.341 | 0.456 |
| (0, 0.417, 0.5) | −0.932 | −0.509 | 0.064 | 0.406 | 0.625 | 0.684 |
| (−0.273, 0.333, 0) | −1.783 | −1.358 | −1.142 | −0.391 | −0.065 | 0.375 |
| (−0.273, 0.333, 0.25) | −1.783 | −1.358 | −1.142 | −0.391 | −0.065 | 0.375 |
| (0.273, −0.333, 0.25) | −1.783 | −1.358 | −1.142 | −0.391 | −0.065 | 0.375 |
| (−0.273, 0.333, 0.5) | −1.783 | −1.358 | −1.142 | −0.391 | −0.065 | 0.375 |
| (0.045, 0.25, 0) | −0.432 | −0.294 | 0.067 | 0.330 | 0.554 | 0.805 |
| (−0.045, 0.25, 0) | −0.435 | −0.294 | 0.067 | 0.330 | 0.553 | 0.803 |
| (0.045, 0.25, 0.25) | −0.432 | −0.294 | 0.067 | 0.330 | 0.554 | 0.805 |
| (−0.045, 0.25, 0.25) | −0.435 | −0.294 | 0.067 | 0.330 | 0.553 | 0.803 |
| (0.045, −0.25, 0.25) | −0.435 | −0.293 | 0.067 | 0.330 | 0.553 | 0.803 |
| (−0.045, −0.25, 0.25) | −0.432 | −0.294 | 0.067 | 0.330 | 0.554 | 0.805 |
| (0.045, 0.25, 0.5) | −0.432 | −0.294 | 0.067 | 0.330 | 0.554 | 0.805 |
| (−0.045, 0.25, 0.5) | −0.435 | −0.294 | 0.067 | 0.330 | 0.553 | 0.803 |
| (0.273, 0.333, 0) | −1.780 | −1.356 | −1.143 | −0.384 | −0.069 | 0.364 |
| (0.273, 0.333, 0.25) | −1.780 | −1.356 | −1.143 | −0.384 | −0.069 | 0.364 |
| (−0.273, −0.333, 0.25) | −1.780 | −1.356 | −1.143 | −0.384 | −0.069 | 0.364 |

For the density VASP printed:

```
       N       E                     dE             d eps       ncg     rms          rms(c)
DAV:   1    -0.209751331867E+03   -0.20975E+03   -0.28639E+00 18392   0.108E+01    0.352E+00
DAV:   2    -0.210920466802E+03   -0.11691E+01   -0.10077E+01 20891   0.146E+01    0.746E+00
DAV:   3    -0.209443858494E+03    0.14766E+01   -0.48273E+00 20608   0.980E+00    0.216E+00
DAV:   4    -0.209514242094E+03   -0.70384E-01   -0.31103E-01 21344   0.380E+00    0.187E+00
DAV:   5    -0.209503115172E+03    0.11127E-01   -0.88803E-02 20944   0.193E+00    0.863E-01
DAV:   6    -0.209500771244E+03    0.23439E-02   -0.41932E-02 21008   0.117E+00    0.421E-01
DAV:   7    -0.209497268479E+03    0.35028E-02   -0.14638E-02 20840   0.877E-01    0.202E-01
DAV:   8    -0.209497021289E+03    0.24719E-03   -0.22010E-03 20776   0.307E-01    0.593E-02
DAV:   9    -0.209496963125E+03    0.58164E-04   -0.28581E-04 18272   0.119E-01    0.360E-02
DAV:  10    -0.209496927888E+03    0.35237E-04   -0.58317E-05 11800   0.747E-02    0.264E-02
DAV:  11    -0.209496889022E+03    0.38866E-04   -0.84016E-05 13752   0.858E-02    0.156E-02
DAV:  12    -0.209496886512E+03    0.25108E-05   -0.60818E-05 12624   0.602E-02
   1 F= -.20949689E+03 E0= -.20949070E+03  d E =-.123705E-01
```

### The Fermi surface

Counting the electrons on the fine mesh at 300 K puts the Fermi level +20 meV from VASP's. The sheets are:

| Band | Share of the zone filled | States per eV and cell | Speed (10⁶ m/s) | Width (eV) |
| --- | --- | --- | --- | --- |
| 48 | 0.955 | 0.453 | 0.35 | 2.63 |
| 49 | 0.879 | 1.11 | 0.29 | 2.10 |
| 50 | 0.683 | 0.942 | 0.34 | 1.25 |
| 51 | 0.485 | 0.884 | 0.36 | 1.36 |

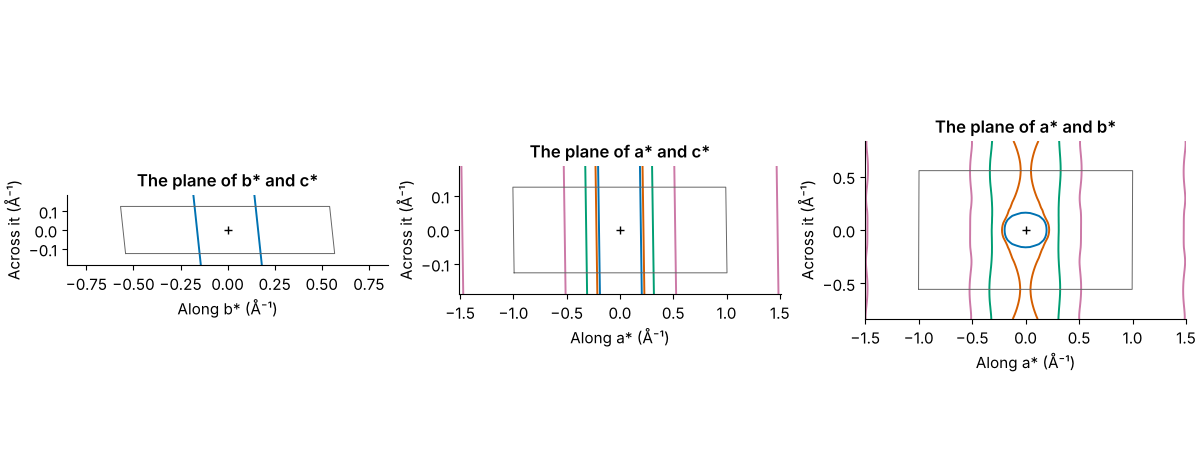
The Fermi surface of Sc2Ti3Si3H30 (S52), cut by three planes through Γ, which the cross marks. The grey outline is one cell of the reciprocal lattice, whose a*, b* and c* lie along the Cartesian directions (1.00, 0.00, −0.05), (0.00, 0.99, −0.11) and (0.00, 0.00, 1.00). A long, thin plane is stretched, so its two axes have different scales. Colours tell the bands apart.

### Conduction

With one time τ between collisions, σ/τ = e² ∑ vv (−∂f/∂E) over a unit volume. At 300 K, in 10¹⁹ S/(m s), it is:

```
   11.769    -0.002     0.006
   -0.002     1.583    -0.002
    0.006    -0.002     0.000
```

Each principal value gives a plasma energy ħ√(σ/τε₀). With one free path λ instead, σ/λ is the same sum with each term over its speed. In 10¹⁴ S/m² it is:

```
    3.394     0.001     0.002
    0.001     0.492    -0.001
    0.002    -0.001     0.000
```

4 bands cross the Fermi level, with 0.090 states per eV and atom and a root mean square speed of 0.33×10⁶ m/s. The unscreened plasma energies along the principal axes are under 0.01, 0.88 and 2.4 eV. The product of the resistivity and the free path is 77×10⁻¹⁶ Ω m², the inverse of the mean σ/λ, which is for grains side by side.

| T (K) | Fermi level (meV) | States per eV and atom | σ/τ (S/(m s)) | σ/τ on the coarser mesh | S (μV/K) | S on the coarser mesh |
| --- | --- | --- | --- | --- | --- | --- |
| 300 | +20 | 0.0904 | 4.45×10¹⁹ | 4.42×10¹⁹ | +13.7 | +14.2 |
| 600 | +23 | 0.0940 | 4.41×10¹⁹ | 4.37×10¹⁹ | +27.5 | +27.9 |
| 900 | +26 | 0.0995 | 4.37×10¹⁹ | 4.32×10¹⁹ | +37.7 | +37.8 |

### Limits

The crystal conducts over twenty times worse along (0.00, 0.00, 1.00) than across it, so band transport hardly applies that way. A mesh twice as coarse, on the same density, changes the mean σ/τ by under 1%, and a Fourier series smooths the places where bands cross. Spin–orbit coupling is left out. The time between collisions wasn't calculated, since that needs the coupling to phonons, so no resistivity is predicted. One time for all carriers often gives a metal's Seebeck coefficient the wrong sign.
